# The search for the structures of Sr6Ti3Ge2RuO18 (part 2 of 2)

The nominal charges in Sr6Ti3Ge2RuO18 are Sr +2, Ti +4, Ge +4, Ru +4 and O -2. A search relaxed 28452 starts, in cells of up to 60 atoms, and found 2457 distinct states, numbered from the lowest. These energies come from a learned interatomic potential, not from DFT, and are for static structures at zero pressure. They are in meV per atom above the lowest state. A structure is given by its space group, its conventional cell in Å and degrees, and one atom of each site, with its Wyckoff position and fractional coordinates. Wave vectors and meshes refer to the primitive cell that was calculated, which isn't always the one printed. An atom's neighbours are those within 1.2 times the distance of its nearest, with each distance scaled by the two atoms' covalent radii, and any within the sum of those radii.

## The low-lying structures

S21, with 60 atoms in the cell that was calculated:
P4; a 5.432, b 5.432, c 23.254, α 90.0, β 90.0, γ 90.0
Sr 2c 0.000 0.500 0.582
Sr 2c 0.000 0.500 0.746
Sr 2c 0.500 0.000 0.914
Sr 2c 0.000 0.500 0.089
Sr 2c 0.000 0.500 0.253
Sr 2c 0.500 0.000 0.417
Ti 1a 0.000 0.000 0.664
Ti 1b 0.500 0.500 0.831
Ti 1a 0.000 0.000 0.831
Ti 1a 0.000 0.000 0.170
Ti 1b 0.500 0.500 0.334
Ti 1b 0.500 0.500 0.500
Ge 1b 0.500 0.500 0.665
Ge 1b 0.500 0.500 0.170
Ge 1a 0.000 0.000 0.335
Ge 1a 0.000 0.000 0.499
Ru 1b 0.500 0.500 0.001
Ru 1a 0.000 0.000 0.001
O 1a 0.000 0.000 0.580
O 4d 0.749 0.744 0.665
O 1a 0.000 0.000 0.747
O 4d 0.269 0.231 0.831
O 1b 0.500 0.500 0.915
O 4d 0.247 0.246 0.500
O 4d 0.703 0.204 0.001
O 1b 0.500 0.500 0.584
O 1b 0.500 0.500 0.746
O 1a 0.000 0.000 0.915
O 1a 0.000 0.000 0.087
O 4d 0.743 0.749 0.170
O 1a 0.000 0.000 0.254
O 4d 0.245 0.246 0.335
O 1b 0.500 0.500 0.417
O 1b 0.500 0.500 0.088
O 1b 0.500 0.500 0.251
O 1a 0.000 0.000 0.417
Sr has 12 O at 2.56–3.06 Å; Ti has 6 O at 1.92–1.96 Å; Ge has 6 O at 1.88–1.91 Å; Ru has 6 O at 1.95–2.03 Å.
Volume 11.44 Å³/atom. Energy +2.2 meV/atom.

S22, with 60 atoms in the cell that was calculated:
P-1; a 7.690, b 7.725, c 12.208, α 108.4, β 90.0, γ 90.0
Sr 2i 0.001 0.585 0.165
Sr 2i 0.499 0.584 0.165
Sr 2i 0.500 0.755 0.500
Sr 2i 0.999 0.920 0.835
Sr 2i 0.501 0.920 0.835
Sr 2i 0.000 0.755 0.500
Ti 2i 0.750 0.250 0.000
Ti 2i 0.250 0.416 0.332
Ti 2i 0.750 0.916 0.332
Ge 2i 0.750 0.750 0.000
Ge 2i 0.250 0.916 0.333
Ru 2i 0.750 0.417 0.334
O 2i 0.999 0.417 0.332
O 2i 0.996 0.751 0.001
O 2i 0.004 0.915 0.333
O 2i 0.251 0.332 0.163
O 2i 0.250 0.835 0.170
O 2i 0.249 0.496 0.002
O 2i 0.748 0.671 0.334
O 2i 0.252 0.670 0.331
O 2i 0.751 0.831 0.163
O 2i 0.749 0.331 0.163
O 2i 0.504 0.750 0.001
O 2i 0.504 0.082 0.667
O 2i 0.499 0.585 0.667
O 2i 0.752 0.838 0.669
O 2i 0.251 0.005 0.002
O 2i 0.248 0.838 0.666
O 2i 0.750 0.002 0.504
O 2i 0.751 0.502 0.504
Sr has 12 O at 2.68–2.78 Å; Ti has 6 O at 1.89–2.00 Å; Ge has 6 O at 1.89–1.90 Å; Ru has 6 O at 1.92–1.98 Å.
Volume 11.47 Å³/atom. Energy +2.2 meV/atom.

S23, with 60 atoms in the cell that was calculated:
P4; a 5.432, b 5.432, c 23.260, α 90.0, β 90.0, γ 90.0
Sr 2c 0.000 0.500 0.420
Sr 2c 0.000 0.500 0.255
Sr 2c 0.000 0.500 0.088
Sr 2c 0.500 0.000 0.913
Sr 2c 0.500 0.000 0.749
Sr 2c 0.500 0.000 0.585
Ti 1b 0.500 0.500 0.171
Ti 1a 0.000 0.000 0.337
Ti 1a 0.000 0.000 0.170
Ti 1a 0.000 0.000 0.832
Ti 1a 0.000 0.000 0.503
Ti 1b 0.500 0.500 0.667
Ge 1b 0.500 0.500 0.338
Ge 1a 0.000 0.000 0.667
Ge 1b 0.500 0.500 0.831
Ge 1b 0.500 0.500 0.502
Ru 1b 0.500 0.500 0.001
Ru 1a 0.000 0.000 0.001
O 1b 0.500 0.500 0.420
O 4d 0.748 0.744 0.337
O 1b 0.500 0.500 0.256
O 4d 0.730 0.769 0.171
O 1b 0.500 0.500 0.087
O 4d 0.254 0.254 0.502
O 4d 0.204 0.297 0.001
O 1a 0.000 0.000 0.420
O 1a 0.000 0.000 0.254
O 1a 0.000 0.000 0.087
O 1b 0.500 0.500 0.913
O 1a 0.000 0.000 0.914
O 4d 0.257 0.251 0.832
O 1a 0.000 0.000 0.748
O 4d 0.246 0.247 0.667
O 1a 0.000 0.000 0.586
O 1b 0.500 0.500 0.750
O 1b 0.500 0.500 0.583
Sr has 12 O at 2.56–3.06 Å; Ti has 6 O at 1.92–1.97 Å; Ge has 6 O at 1.88–1.91 Å; Ru has 6 O at 1.95–2.03 Å.
Volume 11.44 Å³/atom. Energy +2.3 meV/atom.

S24, with 60 atoms in the cell that was calculated:
P2/m; a 7.687, b 7.730, c 12.199, α 90.0, β 108.4, γ 90.0
Sr 4o 0.833 0.248 0.165
Sr 4o 0.668 0.752 0.835
Sr 2k 0.000 0.755 0.500
Sr 2l 0.500 0.244 0.500
Ti 2m 0.666 0.000 0.332
Ti 1e 0.500 0.500 0.000
Ti 1a 0.000 0.000 0.000
Ti 2n 0.165 0.500 0.331
Ge 1d 0.500 0.000 0.000
Ge 2m 0.166 0.000 0.332
Ge 1b 0.000 0.500 0.000
Ru 2n 0.333 0.500 0.666
O 2j 0.500 0.244 0.000
O 4o 0.165 0.246 0.331
O 2i 0.000 0.253 0.000
O 4o 0.667 0.245 0.334
O 2n 0.570 0.500 0.164
O 2n 0.093 0.500 0.163
O 2n 0.911 0.500 0.324
O 2m 0.746 0.000 0.998
O 2n 0.759 0.500 0.008
O 2m 0.922 0.000 0.335
O 2m 0.081 0.000 0.168
O 2m 0.585 0.000 0.163
O 2n 0.234 0.500 0.495
O 2m 0.589 0.000 0.670
O 2n 0.421 0.500 0.341
O 2m 0.749 0.000 0.504
Sr has 12 O at 2.66–2.84 Å; Ti has 6 O at 1.90–2.00 Å; Ge has 6 O at 1.89–1.91 Å; Ru has 6 O at 1.92–1.98 Å.
Volume 11.46 Å³/atom. Energy +2.4 meV/atom.

S25, with 60 atoms in the cell that was calculated:
C2; a 7.706, b 23.165, c 7.708, α 90.0, β 90.0, γ 90.0
Sr 4c 0.750 0.750 0.752
Sr 4c 0.750 0.750 0.248
Sr 4c 0.748 0.915 0.250
Sr 4c 0.752 0.583 0.246
Sr 4c 0.248 0.583 0.247
Sr 4c 0.748 0.915 0.750
Ti 2a 0.000 0.667 0.000
Ti 2b 0.000 0.832 0.500
Ti 2a 0.500 0.833 0.000
Ti 2b 0.500 0.667 0.500
Ti 2b 0.500 0.998 0.500
Ti 2a 0.000 0.999 0.000
Ge 2a 0.000 0.833 0.000
Ge 2a 0.500 0.666 0.000
Ge 2b 0.500 0.832 0.500
Ge 2a 0.500 0.999 0.000
Ru 2b 0.000 0.000 0.500
Ru 2b 0.000 0.666 0.500
O 4c 0.999 0.834 0.756
O 4c 0.496 0.667 0.754
O 4c 0.501 0.832 0.747
O 4c 0.005 0.666 0.755
O 2b 0.000 0.751 0.500
O 2b 0.500 0.751 0.500
O 4c 0.751 0.667 0.505
O 4c 0.753 0.833 0.001
O 4c 0.745 0.832 0.499
O 4c 0.745 0.666 0.996
O 2a 0.500 0.748 0.000
O 2a 0.000 0.751 0.000
O 4c 0.505 0.998 0.244
O 4c 0.995 0.000 0.250
O 2b 0.500 0.585 0.500
O 2b 0.000 0.581 0.500
O 4c 0.747 0.999 0.995
O 4c 0.746 0.999 0.505
O 2a 0.000 0.580 0.000
O 2a 0.500 0.584 0.000
O 2a 0.500 0.917 0.000
O 2a 0.000 0.915 0.000
O 2b 0.000 0.915 0.500
O 2b 0.500 0.913 0.500
Sr has 12 O at 2.68–2.79 Å; Ti has 6 O at 1.88–2.00 Å; Ge has 6 O at 1.87–1.91 Å; Ru has 6 O at 1.92–1.98 Å.
Volume 11.47 Å³/atom. Energy +2.6 meV/atom.

S26, with 60 atoms in the cell that was calculated:
P21; a 10.872, b 5.435, c 11.621, α 90.0, β 90.0, γ 90.0
Sr 2a 0.375 0.747 0.500
Sr 2a 0.874 0.748 0.830
Sr 2a 0.876 0.748 0.170
Sr 2a 0.125 0.248 0.500
Sr 2a 0.627 0.247 0.827
Sr 2a 0.625 0.247 0.173
Ti 2a 0.125 0.748 0.335
Ti 2a 0.375 0.247 0.665
Ti 2a 0.875 0.247 0.002
Ge 2a 0.125 0.748 0.666
Ge 2a 0.375 0.247 0.336
Ru 2a 0.623 0.746 0.000
O 2a 0.503 0.995 0.664
O 2a 0.501 0.504 0.664
O 2a 0.123 0.748 0.503
O 2a 0.986 0.972 0.000
O 2a 0.627 0.748 0.826
O 2a 0.625 0.747 0.171
O 2a 0.247 0.499 0.665
O 2a 0.249 0.991 0.665
O 2a 0.375 0.247 0.498
O 2a 0.765 0.526 0.001
O 2a 0.736 0.029 0.001
O 2a 0.875 0.248 0.832
O 2a 0.250 0.492 0.336
O 2a 0.253 0.998 0.336
O 2a 0.875 0.248 0.171
O 2a 0.003 0.997 0.666
O 2a 0.000 0.504 0.666
O 2a 0.482 0.959 0.000
Sr has 12 O at 2.60–3.00 Å; Ti has 6 O at 1.91–1.98 Å; Ge has 6 O at 1.88–1.89 Å; Ru has 6 O at 1.92–2.02 Å.
Volume 11.45 Å³/atom. Energy +2.8 meV/atom.

S27, with 60 atoms in the cell that was calculated:
P2; a 5.439, b 23.222, c 5.439, α 90.0, β 90.0, γ 90.0
Sr 1b 0.000 0.000 0.500
Sr 1b 0.000 0.835 0.500
Sr 1c 0.500 0.671 0.000
Sr 1c 0.500 0.000 0.000
Sr 1c 0.500 0.835 0.000
Sr 1b 0.000 0.671 0.500
Sr 1b 0.000 0.500 0.500
Sr 1b 0.000 0.329 0.500
Sr 1c 0.500 0.165 0.000
Sr 1c 0.500 0.500 0.000
Sr 1c 0.500 0.329 0.000
Sr 1b 0.000 0.165 0.500
Ti 1d 0.500 0.586 0.500
Ti 1a 0.000 0.753 0.000
Ti 1a 0.000 0.415 0.000
Ti 1d 0.500 0.083 0.500
Ti 1a 0.000 0.247 0.000
Ti 1d 0.500 0.917 0.500
Ge 1d 0.500 0.247 0.500
Ge 1a 0.000 0.918 0.000
Ge 1d 0.500 0.752 0.500
Ge 1a 0.000 0.082 0.000
Ru 1a 0.000 0.585 0.000
Ru 1d 0.500 0.416 0.500
O 1a 0.000 0.000 0.000
O 2e 0.245 0.918 0.247
O 2e 0.753 0.918 0.245
O 1a 0.000 0.837 0.000
O 2e 0.743 0.753 0.749
O 2e 0.251 0.753 0.742
O 1d 0.500 0.671 0.500
O 2e 0.753 0.082 0.755
O 2e 0.283 0.585 0.774
O 1d 0.500 0.000 0.500
O 1d 0.500 0.834 0.500
O 1a 0.000 0.670 0.000
O 2e 0.221 0.585 0.279
O 1a 0.000 0.500 0.000
O 2e 0.275 0.415 0.216
O 2e 0.779 0.415 0.280
O 1a 0.000 0.331 0.000
O 2e 0.750 0.247 0.743
O 2e 0.257 0.248 0.749
O 1d 0.500 0.167 0.500
O 2e 0.245 0.082 0.753
O 1d 0.500 0.501 0.500
O 1d 0.500 0.329 0.500
O 1a 0.000 0.163 0.000
Sr has 12 O at 2.60–2.94 Å; Ti has 6 O at 1.90–1.98 Å; Ge has 6 O at 1.88–1.90 Å; Ru has 6 O at 1.93–2.01 Å.
Volume 11.45 Å³/atom. Energy +2.8 meV/atom.

S28, with 60 atoms in the cell that was calculated:
P4/mmm; a 7.731, b 7.731, c 11.506, α 90.0, β 90.0, γ 90.0
Sr 4k 0.244 0.756 0.500
Sr 8r 0.248 0.752 0.834
Ti 1c 0.500 0.500 0.000
Ti 4i 0.500 0.000 0.668
Ti 1a 0.000 0.000 0.000
Ge 2g 0.000 0.000 0.667
Ge 2f 0.000 0.500 0.000
Ru 2h 0.500 0.500 0.336
O 1b 0.000 0.000 0.500
O 8s 0.244 0.000 0.667
O 2g 0.000 0.000 0.832
O 4n 0.500 0.247 0.000
O 2h 0.500 0.500 0.831
O 8t 0.245 0.500 0.333
O 2e 0.500 0.000 0.500
O 4i 0.500 0.000 0.838
O 1d 0.500 0.500 0.500
O 4l 0.747 0.000 0.000
Sr has 12 O at 2.66–2.80 Å; Ti has 6 O at 1.89–1.98 Å; Ge has 6 O at 1.86–1.92 Å; Ru has 6 O at 1.89–1.97 Å.
Volume 11.46 Å³/atom. Energy +2.8 meV/atom.

S29, with 60 atoms in the cell that was calculated:
P-4; a 5.438, b 5.438, c 23.232, α 90.0, β 90.0, γ 90.0
Sr 2e 0.000 0.000 0.335
Sr 2f 0.500 0.500 0.171
Sr 1c 0.500 0.500 0.000
Sr 2f 0.500 0.500 0.335
Sr 2e 0.000 0.000 0.171
Sr 1a 0.000 0.000 0.000
Sr 1d 0.500 0.500 0.500
Sr 1b 0.000 0.000 0.500
Ti 2g 0.000 0.500 0.914
Ti 2g 0.000 0.500 0.252
Ti 2g 0.000 0.500 0.419
Ge 2g 0.500 0.000 0.253
Ge 2g 0.000 0.500 0.583
Ru 2g 0.000 0.500 0.084
O 2g 0.500 0.000 0.335
O 4h 0.749 0.243 0.252
O 4h 0.742 0.752 0.253
O 2g 0.000 0.500 0.170
O 4h 0.279 0.720 0.085
O 4h 0.225 0.216 0.085
O 2g 0.000 0.500 0.999
O 4h 0.255 0.753 0.418
O 2g 0.000 0.500 0.335
O 2g 0.500 0.000 0.171
O 4h 0.245 0.747 0.582
O 2g 0.000 0.500 0.502
Sr has 12 O at 2.60–2.94 Å; Ti has 6 O at 1.90–1.97 Å; Ge has 6 O at 1.89–1.91 Å; Ru has 6 O at 1.93–1.99 Å.
Volume 11.45 Å³/atom. Energy +2.8 meV/atom.

S30, with 60 atoms in the cell that was calculated:
P2; a 5.439, b 23.227, c 5.439, α 90.0, β 90.0, γ 90.0
Sr 1d 0.500 0.002 0.500
Sr 1d 0.500 0.838 0.500
Sr 1a 0.000 0.673 0.000
Sr 1a 0.000 0.002 0.000
Sr 1a 0.000 0.838 0.000
Sr 1d 0.500 0.673 0.500
Sr 1a 0.000 0.502 0.000
Sr 1a 0.000 0.331 0.000
Sr 1d 0.500 0.167 0.500
Sr 1d 0.500 0.502 0.500
Sr 1d 0.500 0.330 0.500
Sr 1a 0.000 0.167 0.000
Ti 1c 0.500 0.920 0.000
Ti 1c 0.500 0.586 0.000
Ti 1c 0.500 0.754 0.000
Ti 1b 0.000 0.416 0.500
Ti 1c 0.500 0.249 0.000
Ti 1b 0.000 0.084 0.500
Ge 1b 0.000 0.755 0.500
Ge 1b 0.000 0.919 0.500
Ge 1b 0.000 0.249 0.500
Ge 1c 0.500 0.085 0.000
Ru 1b 0.000 0.586 0.500
Ru 1c 0.500 0.417 0.000
O 1c 0.500 0.004 0.000
O 2e 0.245 0.920 0.746
O 2e 0.754 0.920 0.745
O 1c 0.500 0.838 0.000
O 2e 0.751 0.755 0.257
O 2e 0.243 0.755 0.251
O 1b 0.000 0.673 0.500
O 2e 0.746 0.085 0.247
O 2e 0.720 0.587 0.720
O 1b 0.000 0.001 0.500
O 1b 0.000 0.837 0.500
O 1c 0.500 0.671 0.000
O 2e 0.776 0.586 0.216
O 1b 0.000 0.501 0.500
O 2e 0.721 0.417 0.279
O 2e 0.217 0.417 0.226
O 1b 0.000 0.331 0.500
O 2e 0.243 0.249 0.749
O 2e 0.751 0.249 0.742
O 1c 0.500 0.166 0.000
O 2e 0.253 0.085 0.246
O 1c 0.500 0.502 0.000
O 1c 0.500 0.332 0.000
O 1b 0.000 0.168 0.500
Sr has 12 O at 2.60–2.94 Å; Ti has 6 O at 1.90–1.98 Å; Ge has 6 O at 1.88–1.91 Å; Ru has 6 O at 1.93–2.02 Å.
Volume 11.45 Å³/atom. Energy +2.9 meV/atom.

S31, with 60 atoms in the cell that was calculated:
P1; a 5.434, b 10.870, c 12.244, α 77.2, β 77.2, γ 90.0
Sr 0.089 0.290 0.833
Sr 0.916 0.702 0.176
Sr 0.753 0.622 0.503
Sr 0.589 0.540 0.833
Sr 0.418 0.455 0.173
Sr 0.253 0.372 0.503
Sr 0.089 0.789 0.830
Sr 0.918 0.205 0.173
Sr 0.753 0.122 0.503
Sr 0.589 0.041 0.830
Sr 0.416 0.955 0.176
Sr 0.253 0.872 0.503
Ti 0.171 0.580 0.667
Ti 0.835 0.413 0.339
Ti 0.503 0.247 0.003
Ti 0.171 0.081 0.667
Ti 0.003 0.497 0.003
Ti 0.835 0.913 0.338
Ge 0.335 0.663 0.339
Ge 0.670 0.331 0.669
Ge 0.336 0.164 0.337
Ge 0.671 0.831 0.667
Ru 0.502 0.749 0.003
Ru 0.002 0.995 0.003
O 0.589 0.290 0.832
O 0.216 0.854 0.003
O 0.282 0.607 0.003
O 0.417 0.702 0.175
O 0.093 0.788 0.338
O 0.086 0.542 0.338
O 0.255 0.622 0.500
O 0.912 0.206 0.668
O 0.921 0.452 0.668
O 0.088 0.539 0.834
O 0.784 0.637 0.003
O 0.715 0.890 0.003
O 0.919 0.455 0.172
O 0.578 0.538 0.338
O 0.584 0.784 0.338
O 0.752 0.372 0.506
O 0.428 0.456 0.668
O 0.422 0.210 0.668
O 0.590 0.789 0.830
O 0.227 0.358 0.003
O 0.285 0.108 0.003
O 0.418 0.205 0.174
O 0.093 0.288 0.338
O 0.087 0.042 0.338
O 0.255 0.124 0.500
O 0.914 0.706 0.667
O 0.920 0.952 0.667
O 0.089 0.040 0.831
O 0.781 0.137 0.003
O 0.727 0.386 0.003
O 0.917 0.955 0.174
O 0.578 0.039 0.338
O 0.586 0.285 0.337
O 0.752 0.871 0.505
O 0.429 0.956 0.667
O 0.421 0.710 0.667
Sr has 12 O at 2.60–2.99 Å; Ti has 6 O at 1.90–1.98 Å; Ge has 6 O at 1.88–1.90 Å; Ru has 6 O at 1.92–2.01 Å.
Volume 11.45 Å³/atom. Energy +3.0 meV/atom.

S32, with 60 atoms in the cell that was calculated:
P2; a 5.437, b 23.238, c 5.437, α 90.0, β 90.0, γ 90.0
Sr 1b 0.000 0.581 0.500
Sr 1b 0.000 0.752 0.500
Sr 1c 0.500 0.922 0.000
Sr 1c 0.500 0.581 0.000
Sr 1c 0.500 0.752 0.000
Sr 1b 0.000 0.923 0.500
Sr 1b 0.000 0.087 0.500
Sr 1b 0.000 0.252 0.500
Sr 1c 0.500 0.417 0.000
Sr 1c 0.500 0.087 0.000
Sr 1c 0.500 0.252 0.000
Sr 1b 0.000 0.417 0.500
Ti 1a 0.000 0.666 0.000
Ti 1d 0.500 0.838 0.500
Ti 1a 0.000 0.004 0.000
Ti 1a 0.000 0.170 0.000
Ti 1d 0.500 0.499 0.500
Ti 1a 0.000 0.336 0.000
Ge 1d 0.500 0.005 0.500
Ge 1d 0.500 0.334 0.500
Ge 1d 0.500 0.169 0.500
Ge 1a 0.000 0.500 0.000
Ru 1d 0.500 0.667 0.500
Ru 1a 0.000 0.836 0.000
O 1a 0.000 0.581 0.000
O 2e 0.779 0.667 0.280
O 2e 0.275 0.667 0.216
O 1a 0.000 0.751 0.000
O 2e 0.284 0.836 0.775
O 2e 0.781 0.837 0.721
O 1d 0.500 0.922 0.500
O 2e 0.249 0.500 0.757
O 2e 0.743 0.004 0.749
O 1d 0.500 0.582 0.500
O 1d 0.500 0.753 0.500
O 1a 0.000 0.921 0.000
O 2e 0.748 0.004 0.258
O 1a 0.000 0.087 0.000
O 2e 0.745 0.169 0.254
O 2e 0.254 0.169 0.255
O 1a 0.000 0.252 0.000
O 2e 0.253 0.335 0.745
O 2e 0.745 0.335 0.747
O 1d 0.500 0.416 0.500
O 2e 0.758 0.499 0.751
O 1d 0.500 0.087 0.500
O 1d 0.500 0.252 0.500
O 1a 0.000 0.419 0.000
Sr has 12 O at 2.60–2.94 Å; Ti has 6 O at 1.90–1.98 Å; Ge has 6 O at 1.89–1.92 Å; Ru has 6 O at 1.93–1.99 Å.
Volume 11.45 Å³/atom. Energy +3.1 meV/atom.

S33, with 60 atoms in the cell that was calculated:
P4; a 5.433, b 5.433, c 23.258, α 90.0, β 90.0, γ 90.0
Sr 2c 0.000 0.500 0.420
Sr 2c 0.000 0.500 0.251
Sr 2c 0.000 0.500 0.087
Sr 2c 0.500 0.000 0.912
Sr 2c 0.500 0.000 0.748
Sr 2c 0.500 0.000 0.584
Ti 1b 0.500 0.500 0.336
Ti 1b 0.500 0.500 0.169
Ti 1a 0.000 0.000 0.335
Ti 1a 0.000 0.000 0.831
Ti 1a 0.000 0.000 0.502
Ti 1b 0.500 0.500 0.666
Ge 1a 0.000 0.000 0.169
Ge 1a 0.000 0.000 0.666
Ge 1b 0.500 0.500 0.831
Ge 1b 0.500 0.500 0.502
Ru 1b 0.500 0.500 0.000
Ru 1a 0.000 0.000 0.000
O 1b 0.500 0.500 0.420
O 4d 0.731 0.769 0.335
O 1b 0.500 0.500 0.252
O 4d 0.760 0.749 0.169
O 1b 0.500 0.500 0.086
O 4d 0.251 0.256 0.502
O 4d 0.797 0.297 0.000
O 1a 0.000 0.000 0.419
O 1a 0.000 0.000 0.250
O 1a 0.000 0.000 0.087
O 1a 0.000 0.000 0.914
O 4d 0.251 0.257 0.831
O 1a 0.000 0.000 0.747
O 4d 0.247 0.246 0.666
O 1a 0.000 0.000 0.586
O 1b 0.500 0.500 0.912
O 1b 0.500 0.500 0.750
O 1b 0.500 0.500 0.583
Sr has 12 O at 2.57–3.06 Å; Ti has 6 O at 1.93–1.96 Å; Ge has 6 O at 1.88–1.90 Å; Ru has 6 O at 1.95–2.03 Å.
Volume 11.44 Å³/atom. Energy +3.1 meV/atom.

S34, with 60 atoms in the cell that was calculated:
P1; a 5.438, b 9.430, c 14.455, α 77.7, β 79.2, γ 73.2
Sr 0.170 0.379 0.286
Sr 0.170 0.626 0.041
Sr 0.839 0.875 0.456
Sr 0.837 0.127 0.205
Sr 0.503 0.876 0.123
Sr 0.501 0.630 0.370
Sr 0.168 0.874 0.793
Sr 0.167 0.122 0.545
Sr 0.835 0.375 0.958
Sr 0.836 0.622 0.711
Sr 0.501 0.373 0.630
Sr 0.502 0.124 0.876
Ti 0.670 0.502 0.164
Ti 0.339 0.001 0.330
Ti 0.003 0.000 0.999
Ti 0.666 0.000 0.669
Ti 0.337 0.750 0.583
Ti 0.335 0.499 0.835
Ge 0.336 0.251 0.082
Ge 0.002 0.753 0.247
Ge 0.669 0.750 0.917
Ge 0.002 0.248 0.752
Ru 0.668 0.251 0.416
Ru 0.003 0.498 0.499
O 0.019 0.133 0.377
O 0.316 0.362 0.452
O 0.671 0.379 0.287
O 0.667 0.629 0.038
O 0.529 0.115 0.369
O 0.799 0.388 0.463
O 0.493 0.378 0.123
O 0.178 0.125 0.040
O 0.339 0.875 0.457
O 0.334 0.130 0.204
O 0.667 0.129 0.043
O 0.005 0.373 0.121
O 0.334 0.633 0.208
O 0.668 0.869 0.286
O 0.004 0.875 0.125
O 0.999 0.631 0.371
O 0.849 0.626 0.205
O 0.153 0.880 0.290
O 0.001 0.628 0.877
O 0.338 0.872 0.956
O 0.671 0.871 0.795
O 0.668 0.121 0.545
O 0.511 0.624 0.875
O 0.828 0.875 0.959
O 0.684 0.635 0.546
O 0.994 0.867 0.624
O 0.338 0.372 0.960
O 0.336 0.621 0.710
O 0.199 0.615 0.538
O 0.482 0.881 0.630
O 0.334 0.131 0.713
O 0.671 0.368 0.791
O 0.005 0.372 0.629
O 0.001 0.126 0.874
O 0.850 0.122 0.709
O 0.158 0.374 0.794
Sr has 12 O at 2.63–2.96 Å; Ti has 6 O at 1.90–1.97 Å; Ge has 6 O at 1.88–1.91 Å; Ru has 6 O at 1.92–2.01 Å.
Volume 11.45 Å³/atom. Energy +3.1 meV/atom.

S35, with 60 atoms in the cell that was calculated:
P4; a 5.432, b 5.432, c 23.264, α 90.0, β 90.0, γ 90.0
Sr 2c 0.000 0.500 0.920
Sr 2c 0.000 0.500 0.580
Sr 2c 0.500 0.000 0.756
Sr 2c 0.500 0.000 0.416
Sr 2c 0.500 0.000 0.084
Sr 2c 0.000 0.500 0.248
Ti 1a 0.000 0.000 0.837
Ti 1b 0.500 0.500 0.002
Ti 1b 0.500 0.500 0.332
Ti 1a 0.000 0.000 0.332
Ti 1a 0.000 0.000 0.500
Ti 1a 0.000 0.000 0.166
Ge 1b 0.500 0.500 0.498
Ge 1b 0.500 0.500 0.837
Ge 1a 0.000 0.000 0.001
Ge 1b 0.500 0.500 0.166
Ru 1a 0.000 0.000 0.668
Ru 1b 0.500 0.500 0.668
O 1a 0.000 0.000 0.920
O 4d 0.251 0.258 0.837
O 1b 0.500 0.500 0.918
O 1a 0.000 0.000 0.582
O 4d 0.249 0.260 0.499
O 4d 0.245 0.753 0.001
O 1b 0.500 0.500 0.581
O 1b 0.500 0.500 0.755
O 4d 0.703 0.796 0.668
O 1a 0.000 0.000 0.754
O 1b 0.500 0.500 0.417
O 4d 0.731 0.769 0.332
O 1a 0.000 0.000 0.416
O 1b 0.500 0.500 0.085
O 1a 0.000 0.000 0.082
O 1a 0.000 0.000 0.249
O 4d 0.251 0.256 0.166
O 1b 0.500 0.500 0.248
Sr has 12 O at 2.57–3.06 Å; Ti has 6 O at 1.91–1.97 Å; Ge has 6 O at 1.88–1.92 Å; Ru has 6 O at 1.95–2.03 Å.
Volume 11.44 Å³/atom. Energy +3.3 meV/atom.

S36, with 60 atoms in the cell that was calculated:
P4/m; a 5.432, b 5.432, c 23.262, α 90.0, β 90.0, γ 90.0
Sr 4i 0.500 0.000 0.416
Sr 4i 0.500 0.000 0.251
Sr 4i 0.000 0.500 0.088
Ti 2g 0.000 0.000 0.333
Ti 2h 0.500 0.500 0.169
Ti 1d 0.500 0.500 0.500
Ti 1b 0.000 0.000 0.500
Ge 2h 0.500 0.500 0.334
Ge 2g 0.000 0.000 0.169
Ru 1c 0.500 0.500 0.000
Ru 1a 0.000 0.000 0.000
O 2g 0.000 0.000 0.416
O 8l 0.256 0.251 0.334
O 2g 0.000 0.000 0.250
O 8l 0.758 0.751 0.169
O 2h 0.500 0.500 0.086
O 4k 0.769 0.731 0.500
O 4j 0.797 0.296 0.000
O 2h 0.500 0.500 0.415
O 2h 0.500 0.500 0.253
O 2g 0.000 0.000 0.087
Sr has 12 O at 2.57–3.06 Å; Ti has 6 O at 1.92–1.97 Å; Ge has 6 O at 1.88–1.90 Å; Ru has 6 O at 1.95–2.02 Å.
Volume 11.44 Å³/atom. Energy +3.4 meV/atom.

S37, with 60 atoms in the cell that was calculated:
P21/m; a 10.889, b 5.444, c 11.594, α 90.0, β 90.0, γ 90.0
Sr 2e 0.875 0.750 0.500
Sr 2e 0.374 0.750 0.831
Sr 2e 0.376 0.750 0.169
Sr 2e 0.625 0.250 0.500
Sr 2e 0.127 0.250 0.829
Sr 2e 0.125 0.250 0.172
Ti 2e 0.625 0.750 0.335
Ti 2e 0.875 0.250 0.665
Ti 2e 0.375 0.250 0.002
Ge 2e 0.625 0.750 0.666
Ge 2e 0.875 0.250 0.336
Ru 2e 0.124 0.750 0.000
O 4f 0.002 0.996 0.665
O 2e 0.623 0.750 0.503
O 2b 0.500 0.000 0.000
O 2e 0.127 0.750 0.826
O 2e 0.126 0.750 0.171
O 4f 0.748 0.504 0.665
O 2e 0.875 0.250 0.498
O 4f 0.251 0.499 0.001
O 2e 0.374 0.250 0.832
O 4f 0.752 0.497 0.336
O 2e 0.375 0.250 0.171
O 4f 0.502 0.996 0.666
O 2a 0.000 0.000 0.000
Sr has 12 O at 2.69–2.78 Å; Ti has 6 O at 1.91–1.97 Å; Ge has 6 O at 1.88–1.90 Å; Ru has 6 O at 1.91–2.01 Å.
Volume 11.46 Å³/atom. Energy +3.6 meV/atom.

S1335, with 60 atoms in the cell that was calculated:
P1; a 9.561, b 9.563, c 9.785, α 70.0, β 81.6, γ 60.1
Sr 0.996 0.132 0.605
Sr 0.335 0.199 0.400
Sr 0.009 0.272 0.152
Sr 0.328 0.055 0.853
Sr 0.658 0.809 0.609
Sr 0.999 0.868 0.401
Sr 0.673 0.947 0.150
Sr 0.993 0.727 0.846
Sr 0.332 0.468 0.607
Sr 0.669 0.528 0.401
Sr 0.340 0.607 0.154
Sr 0.661 0.388 0.850
Ti 0.335 0.329 0.007
Ti 0.990 0.417 0.777
Ti 0.004 0.995 0.006
Ti 0.653 0.086 0.781
Ti 0.679 0.654 0.003
Ti 0.321 0.751 0.788
Ge 0.335 0.830 0.509
Ge 0.014 0.579 0.219
Ge 0.665 0.169 0.499
Ge 0.681 0.244 0.223
Ru 0.353 0.904 0.230
Ru 0.998 0.501 0.502
O 0.154 0.298 0.651
O 0.327 0.956 0.620
O 0.832 0.460 0.623
O 0.189 0.025 0.355
O 0.006 0.381 0.368
O 0.496 0.865 0.386
O 0.536 0.751 0.151
O 0.356 0.113 0.098
O 0.188 0.942 0.100
O 0.797 0.583 0.847
O 0.975 0.227 0.898
O 0.139 0.396 0.896
O 0.813 0.974 0.640
O 0.992 0.630 0.623
O 0.504 0.135 0.614
O 0.853 0.697 0.340
O 0.671 0.051 0.373
O 0.160 0.542 0.368
O 0.194 0.424 0.150
O 0.022 0.771 0.098
O 0.866 0.603 0.098
O 0.468 0.250 0.848
O 0.642 0.893 0.895
O 0.807 0.061 0.893
O 0.480 0.638 0.651
O 0.659 0.291 0.614
O 0.171 0.800 0.618
O 0.524 0.361 0.347
O 0.343 0.708 0.386
O 0.825 0.202 0.374
O 0.858 0.091 0.148
O 0.695 0.435 0.103
O 0.529 0.277 0.102
O 0.132 0.918 0.848
O 0.306 0.562 0.898
O 0.472 0.727 0.903
Sr has 9 to 11 O at 2.43–2.99 Å (uncounted ones from 2.95); Ti has 6 O at 1.83–2.12 Å; Ge has 6 O at 1.84–1.99 Å; Ru has 6 O at 1.90–2.01 Å; Ti–Ru contacts of 2.54 Å; Ti–Ge contacts of 2.58–2.60 Å.
Volume 12.14 Å³/atom. Energy +54.3 meV/atom.
By those neighbours, the Sr polyhedra share corners, edges and faces with one another and form a three-dimensional network; the Ti polyhedra share corners with one another and form sheets; the Ge polyhedra share faces with one another and form isolated groups; no two Ru share an anion. All the bonds between cations and anions together form a three-dimensional network.

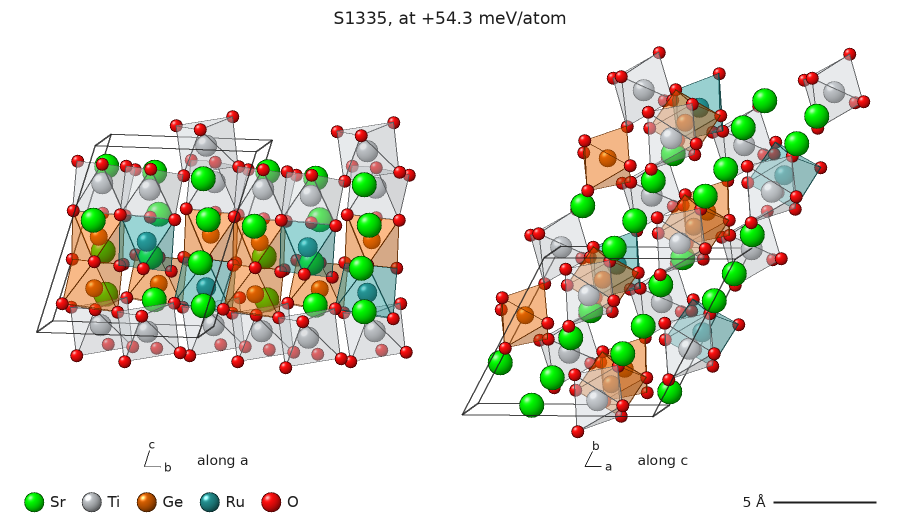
S1335, at +54.3 meV/atom, seen along a (left) and along c (right), with its conventional cell outlined. Polyhedra are drawn round Ti, Ge and Ru, and the bonds of Sr are left out.

S1341, with 60 atoms in the cell that was calculated:
P1; a 7.783, b 9.386, c 10.891, α 105.5, β 90.1, γ 114.4
Sr 0.746 0.022 0.265
Sr 0.916 0.335 0.581
Sr 0.744 0.995 0.750
Sr 0.910 0.326 0.080
Sr 0.082 0.653 0.898
Sr 0.267 0.028 0.266
Sr 0.081 0.672 0.420
Sr 0.243 0.996 0.753
Sr 0.413 0.338 0.581
Sr 0.561 0.653 0.898
Sr 0.411 0.325 0.081
Sr 0.585 0.672 0.421
Ti 0.500 0.993 0.002
Ti 0.824 0.686 0.159
Ti 0.832 0.670 0.665
Ti 0.153 0.318 0.830
Ti 0.160 0.339 0.332
Ti 0.495 0.007 0.506
Ge 0.997 0.002 0.498
Ge 0.329 0.665 0.662
Ge 0.353 0.666 0.167
Ge 0.673 0.348 0.331
Ru 0.662 0.334 0.834
Ru 0.992 0.975 0.013
O 0.210 0.509 0.246
O 0.909 0.332 0.343
O 0.750 0.003 0.495
O 0.587 0.175 0.172
O 0.390 0.828 0.318
O 0.787 0.509 0.246
O 0.049 0.805 0.100
O 0.233 0.515 0.011
O 0.081 0.166 0.180
O 0.752 0.018 0.988
O 0.914 0.326 0.832
O 0.424 0.830 0.083
O 0.573 0.170 0.918
O 0.256 0.008 0.996
O 0.777 0.832 0.085
O 0.907 0.812 0.831
O 0.757 0.510 0.000
O 0.081 0.160 0.922
O 0.242 0.498 0.743
O 0.572 0.157 0.665
O 0.411 0.829 0.826
O 0.086 0.668 0.659
O 0.241 0.999 0.502
O 0.744 0.488 0.737
O 0.911 0.840 0.582
O 0.575 0.664 0.664
O 0.407 0.339 0.837
O 0.254 0.507 0.500
O 0.076 0.159 0.666
O 0.416 0.829 0.579
O 0.577 0.177 0.419
O 0.921 0.843 0.335
O 0.747 0.504 0.493
O 0.430 0.354 0.326
O 0.560 0.636 0.183
O 0.093 0.176 0.428
Sr has 9 to 12 O at 2.35–3.04 Å (uncounted ones from 2.90); Ti has 6 O at 1.83–2.19 Å; Ge has 5 or 6 O at 1.76–1.97 Å; Ru has 6 or 7 O at 1.88–2.25 Å.
Volume 11.54 Å³/atom. Energy +63.4 meV/atom.
By those neighbours, the Sr polyhedra share corners, edges and faces with one another and form a three-dimensional network; no two Ti share an anion; no two Ge share an anion; no two Ru share an anion. All the bonds between cations and anions together form a three-dimensional network.

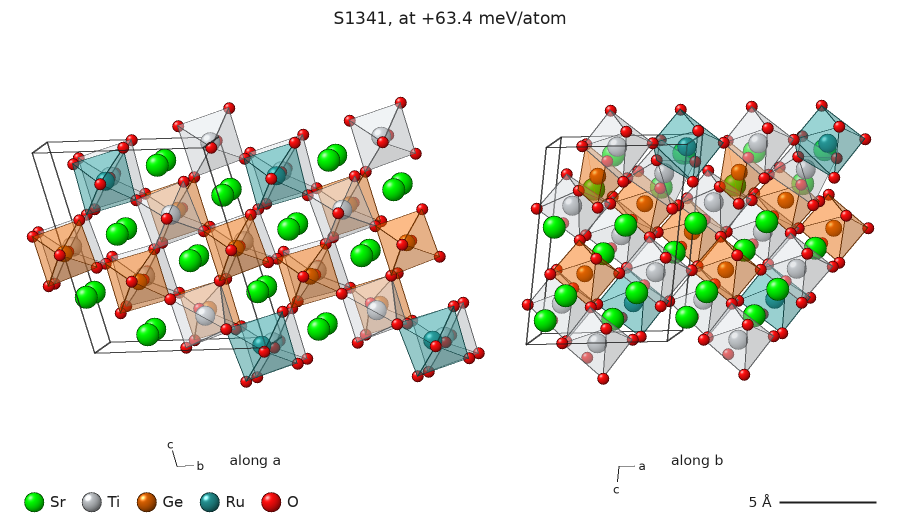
S1341, at +63.4 meV/atom, seen along a (left) and along b (right), with its conventional cell outlined. Polyhedra are drawn round Ti, Ge and Ru, and the bonds of Sr are left out.

S1343, with 30 atoms in the cell that was calculated:
Pmm2; a 5.444, b 7.615, c 8.456, α 90.0, β 90.0, γ 90.0
Sr 2h 0.500 0.250 0.973
Sr 2h 0.500 0.751 0.358
Sr 2g 0.000 0.251 0.665
Ti 1b 0.000 0.500 0.341
Ti 1c 0.500 0.000 0.666
Ti 1b 0.000 0.500 0.999
Ge 1a 0.000 0.000 0.342
Ge 1d 0.500 0.500 0.667
Ru 1a 0.000 0.000 0.000
O 2e 0.255 0.000 0.825
O 2f 0.242 0.500 0.166
O 2g 0.000 0.751 0.356
O 2g 0.000 0.250 0.982
O 2e 0.760 0.000 0.177
O 2e 0.749 0.000 0.498
O 2h 0.500 0.254 0.665
O 2f 0.259 0.500 0.506
O 2f 0.259 0.500 0.828
Sr has 11 or 12 O at 2.60–2.93 Å; Ti has 6 O at 1.89–2.02 Å; Ge has 6 O at 1.87–1.91 Å; Ru has 6 O at 1.91–2.03 Å; Ti–Ti contacts of 2.89 Å.
Volume 11.68 Å³/atom. Energy +64.3 meV/atom.
By those neighbours, the Sr polyhedra share corners, edges and faces with one another and form a three-dimensional network; the Ti polyhedra share edges with one another and form isolated groups; no two Ge share an anion; no two Ru share an anion. All the bonds between cations and anions together form a three-dimensional network.

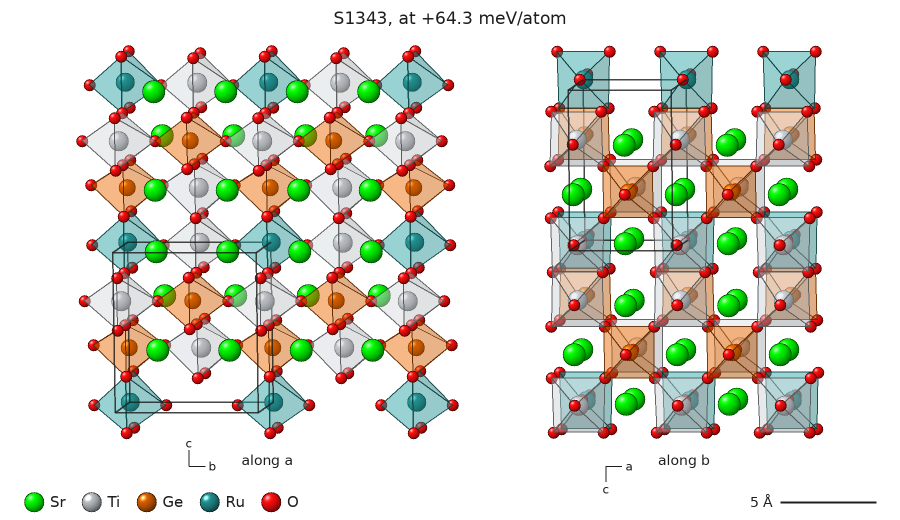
S1343, at +64.3 meV/atom, seen along a (left) and along b (right), with its conventional cell outlined. Polyhedra are drawn round Ti, Ge and Ru, and the bonds of Sr are left out.

S1344, with 60 atoms in the cell that was calculated:
P1; a 9.572, b 9.575, c 9.649, α 79.3, β 72.0, γ 60.1
Sr 0.051 0.335 0.842
Sr 0.193 0.333 0.398
Sr 0.959 0.658 0.150
Sr 0.795 0.664 0.611
Sr 0.712 0.009 0.844
Sr 0.866 0.009 0.394
Sr 0.622 0.323 0.156
Sr 0.465 0.335 0.612
Sr 0.376 0.674 0.848
Sr 0.542 0.660 0.389
Sr 0.288 0.997 0.154
Sr 0.125 0.005 0.614
Ti 0.007 0.993 0.003
Ti 0.935 0.327 0.216
Ti 0.058 0.676 0.783
Ti 0.729 0.348 0.781
Ti 0.341 0.324 0.003
Ti 0.165 0.671 0.499
Ge 0.832 0.335 0.499
Ge 0.664 0.668 0.996
Ge 0.496 0.999 0.507
Ge 0.398 0.009 0.783
Ru 0.606 0.979 0.228
Ru 0.274 0.651 0.230
O 0.022 0.863 0.859
O 0.977 0.140 0.137
O 0.171 0.523 0.906
O 0.937 0.342 0.634
O 0.825 0.480 0.085
O 0.964 0.831 0.608
O 0.109 0.520 0.638
O 0.029 0.176 0.391
O 0.883 0.485 0.360
O 0.841 0.697 0.870
O 0.062 0.661 0.351
O 0.147 0.309 0.133
O 0.683 0.538 0.864
O 0.651 0.794 0.137
O 0.843 0.195 0.905
O 0.597 0.005 0.644
O 0.496 0.143 0.085
O 0.638 0.496 0.606
O 0.782 0.187 0.636
O 0.694 0.838 0.396
O 0.554 0.142 0.362
O 0.518 0.360 0.860
O 0.728 0.329 0.363
O 0.822 0.974 0.126
O 0.356 0.190 0.863
O 0.317 0.469 0.127
O 0.503 0.861 0.919
O 0.270 0.671 0.638
O 0.163 0.810 0.085
O 0.304 0.159 0.613
O 0.445 0.855 0.650
O 0.372 0.496 0.383
O 0.221 0.823 0.356
O 0.189 0.027 0.867
O 0.395 0.992 0.369
O 0.497 0.635 0.135
Sr has 8 to 11 O at 2.45–3.01 Å (uncounted ones from 2.99); Ti has 6 O at 1.81–2.13 Å; Ge has 6 O at 1.84–2.07 Å; Ru has 6 O at 1.92–2.02 Å; Ti–Ge contacts of 2.60 Å; Ti–Ti contacts of 2.61 Å; Ti–Ru contacts of 2.49 Å.
Volume 12.14 Å³/atom. Energy +64.8 meV/atom.
By those neighbours, the Sr polyhedra share corners, edges and faces with one another and form a three-dimensional network; the Ti polyhedra share corners and faces with one another and form sheets; the Ge polyhedra share corners and faces with one another and form isolated groups; no two Ru share an anion. All the bonds between cations and anions together form a three-dimensional network.

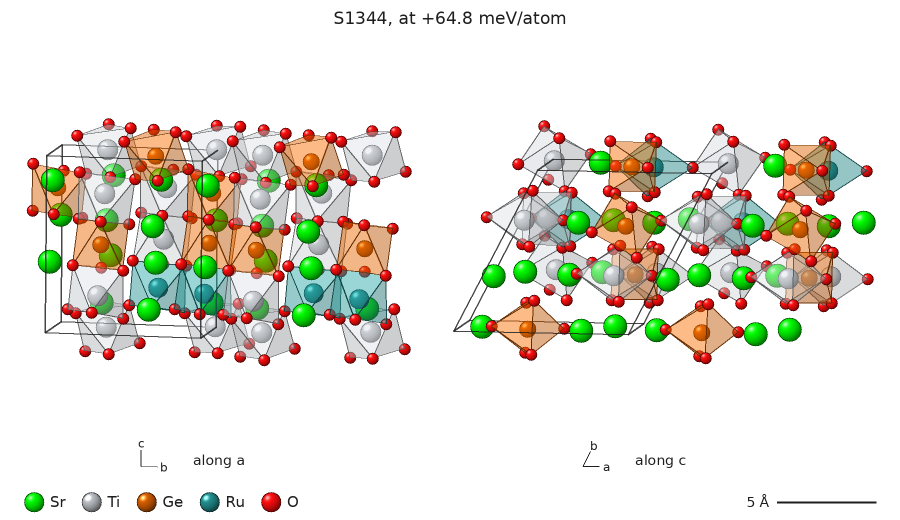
S1344, at +64.8 meV/atom, seen along a (left) and along c (right), with its conventional cell outlined. Polyhedra are drawn round Ti, Ge and Ru, and the bonds of Sr are left out.

S1345, with 60 atoms in the cell that was calculated:
P1; a 9.396, b 9.407, c 9.496, α 60.5, β 81.2, γ 71.8
Sr 0.110 0.301 0.689
Sr 0.389 0.207 0.322
Sr 0.646 0.772 0.667
Sr 0.877 0.709 0.339
Sr 0.124 0.628 0.005
Sr 0.375 0.536 0.676
Sr 0.628 0.120 0.007
Sr 0.874 0.035 0.679
Sr 0.127 0.951 0.342
Sr 0.371 0.863 0.033
Sr 0.622 0.453 0.342
Sr 0.874 0.375 0.003
Ti 0.746 0.404 0.680
Ti 0.254 0.244 0.005
Ti 0.743 0.757 0.998
Ti 0.247 0.573 0.346
Ti 0.757 0.080 0.343
Ti 0.277 0.905 0.693
Ge 0.988 0.352 0.324
Ge 0.004 0.670 0.675
Ge 0.502 0.495 0.009
Ge 0.001 0.995 0.011
Ru 0.479 0.150 0.669
Ru 0.503 0.827 0.343
O 0.126 0.621 0.517
O 0.630 0.957 0.328
O 0.280 0.136 0.580
O 0.126 0.470 0.847
O 0.900 0.347 0.512
O 0.882 0.533 0.681
O 0.640 0.612 0.507
O 0.379 0.380 0.504
O 0.358 0.204 0.844
O 0.115 0.467 0.336
O 0.626 0.783 0.170
O 0.869 0.532 0.172
O 0.129 0.958 0.849
O 0.620 0.287 0.667
O 0.389 0.357 0.016
O 0.128 0.796 0.178
O 0.878 0.709 0.834
O 0.888 0.860 0.018
O 0.644 0.972 0.841
O 0.367 0.674 0.852
O 0.379 0.537 0.173
O 0.116 0.815 0.660
O 0.624 0.112 0.498
O 0.877 0.863 0.505
O 0.446 0.923 0.766
O 0.623 0.626 0.995
O 0.378 0.699 0.350
O 0.131 0.275 0.208
O 0.877 0.038 0.171
O 0.893 0.189 0.357
O 0.634 0.299 0.169
O 0.368 0.037 0.175
O 0.378 0.873 0.514
O 0.110 0.132 0.012
O 0.626 0.450 0.842
O 0.873 0.195 0.845
Sr has 9 to 12 O at 2.35–2.95 Å (uncounted ones from 2.87); Ti has 6 O at 1.82–2.19 Å; Ge has 5 or 6 O at 1.76–1.96 Å; Ru has 6 or 7 O at 1.90–2.23 Å.
Volume 11.56 Å³/atom. Energy +64.9 meV/atom.
By those neighbours, the Sr polyhedra share corners, edges and faces with one another and form a three-dimensional network; no two Ti share an anion; no two Ge share an anion; no two Ru share an anion. All the bonds between cations and anions together form a three-dimensional network.

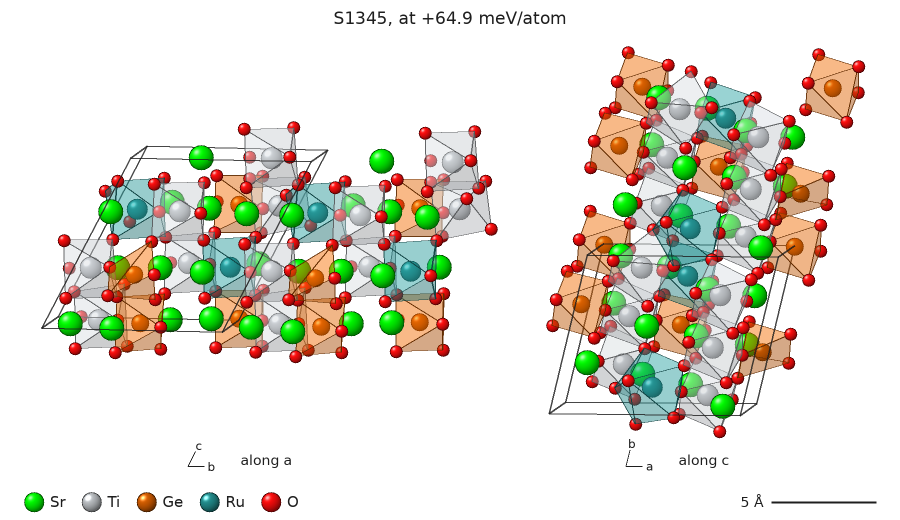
S1345, at +64.9 meV/atom, seen along a (left) and along c (right), with its conventional cell outlined. Polyhedra are drawn round Ti, Ge and Ru, and the bonds of Sr are left out.

The lowest state's formation energy from the elements is -2.919 eV per atom. It lies at +9.6 meV/atom against the lowest mixture of the competing phases that were tried. At 0 K in this potential, Sr6Ti3Ge2RuO18 is unstable against decomposition into SrGeO3, SrTiO3 and Sr2TiRuO6. In this potential, at 100, 200, 300, 450, 600, 750 and 900 K Sr6Ti3Ge2RuO18 is unstable, and would split into Sr3Ti2RuO9, SrGeO3 and SrTiO3.
